# The statistical mechanics of Nb2V6SnO21

The nominal charges in Nb2V6SnO21 are Nb +5, V +5, Sn +2 and O -2. This works out the orderings within each of its polymorphs, which polymorph is lowest at each temperature, and whether it would split into other compounds. These energies come from a learned interatomic potential, not from DFT, and are for static structures at zero pressure. Heights are in meV per atom above the lowest state that the search found. A structure is given by its space group, its conventional cell in Å and degrees, and one atom of each site, with its Wyckoff position and fractional coordinates. Wave vectors and meshes refer to the primitive cell that was calculated, which isn't always the one printed. An atom's neighbours are those within 1.2 times the distance of its nearest, with each distance scaled by the two atoms' covalent radii, and any within the sum of those radii.

## Exchanges

The energy in eV to exchange two atoms and relax, from the cheapest to the dearest exchange tried:
In S1, in a cell of 60 atoms: V with Nb, 0.09 to 0.53; V with Sn, 0.34 to 1.22; Nb with Sn, 0.63 to 0.82.
In S2214, in a cell of 60 atoms: V with Nb, 0.09 to 0.43; V with Sn, 0.36 to 0.74; Nb with Sn, 0.06 to 0.31.
In S2236, in a cell of 60 atoms: V with Nb, 0.43 to 1.36; V with Sn, 0.55 to 2.31; Nb with Sn, 0.70 to 0.91.
In S2272, in a cell of 60 atoms: V with Nb, -0.08 to 0.29; V with Sn, -0.01 to 0.89; Nb with Sn, 0.29 to 0.83.
In S2291, in a cell of 60 atoms: V with Nb, -0.27 to 0.32; V with Sn, 0.18 to 0.91; Nb with Sn, -0.09 to 0.91.
In S2296, in a cell of 60 atoms: V with Nb, 0.08 to 0.49; V with Sn, -0.05 to 1.00; Nb with Sn, -0.16 to -0.03.

## Framework F1

Framework F1 was taken from state S1. In its cell of 60 atoms, V, Nb and Sn share sites, which gives 278460 arrangements. With the shared sites taken as alike it has space group P-1, and 2 symmetry operations map the cell on itself. 3334 distinct ones were relaxed. A lattice cluster expansion proposed most of them, by importance sampling, but every energy is the potential's own.

At 300 K, kT = 0.02585 eV. For F1, the 10 largest terms g exp(−ΔE/kT), with ΔE in eV for the cell of 60 atoms above its lowest ordering, and g the number of arrangements that an ordering stands for:
1 × exp(−0.0000/0.02585) = 1
2 × exp(−0.0410/0.02585) = 0.4098
2 × exp(−0.0483/0.02585) = 0.3088
2 × exp(−0.0522/0.02585) = 0.2655
2 × exp(−0.0675/0.02585) = 0.1469
2 × exp(−0.0773/0.02585) = 0.1004
2.398 × exp(−0.0900/0.02585) = 0.07378
23.7 × exp(−0.1546/0.02585) = 0.05986
23.04 × exp(−0.1574/0.02585) = 0.05231
2 × exp(−0.0947/0.02585) = 0.05122
The other 3324 orderings add 0.3514.
Z = 2.82, so F = −kT ln Z = -0.0268 eV for the cell, or -0.45 meV/atom. The mean ΔE is 0.0523 eV, so S = ln Z + ⟨ΔE⟩/kT = 1.037 + 2.024 = 3.061 k for the cell, against ln 278460 = 12.537 k for a random arrangement.

At 900 K, kT = 0.07756 eV. For F1, the 10 largest terms g exp(−ΔE/kT), with ΔE in eV for the cell of 60 atoms above its lowest ordering, and g the number of arrangements that an ordering stands for:
23.7 × exp(−0.1546/0.07756) = 3.227
23.04 × exp(−0.1574/0.07756) = 3.028
11.52 × exp(−0.1766/0.07756) = 1.181
2 × exp(−0.0410/0.07756) = 1.179
16.05 × exp(−0.2028/0.07756) = 1.174
10.77 × exp(−0.1739/0.07756) = 1.144
30.08 × exp(−0.2539/0.07756) = 1.139
2 × exp(−0.0483/0.07756) = 1.073
2 × exp(−0.0522/0.07756) = 1.02
1 × exp(−0.0000/0.07756) = 1
The other 3324 orderings add 77.44.
Z = 92.6, so F = −kT ln Z = -0.3512 eV for the cell, or -5.85 meV/atom. The mean ΔE is 0.2853 eV, so S = ln Z + ⟨ΔE⟩/kT = 4.528 + 3.679 = 8.207 k for the cell, against ln 278460 = 12.537 k for a random arrangement.

The lowest ordering of F1:
P-1; a 7.260, b 8.828, c 10.851, α 75.0, β 78.4, γ 79.7
Nb 2i 0.285 0.693 0.940
Nb 2i 0.060 0.289 0.396
V 2i 0.614 0.716 0.274
V 2i 0.775 0.706 0.930
V 2i 0.704 0.023 0.665
V 2i 0.207 0.990 0.662
V 2i 0.430 0.676 0.601
V 2i 0.892 0.317 0.729
Sn 1a 0.000 0.000 0.000
Sn 1d 0.500 0.000 0.000
O 2i 0.997 0.348 0.070
O 2i 0.897 0.217 0.899
O 2i 0.225 0.092 0.029
O 2i 0.289 0.343 0.857
O 2i 0.836 0.089 0.147
O 2i 0.300 0.482 0.048
O 2i 0.372 0.495 0.613
O 2i 0.203 0.206 0.694
O 2i 0.665 0.355 0.735
O 2i 0.584 0.214 0.567
O 2i 0.896 0.081 0.695
O 2i 0.956 0.344 0.544
O 2i 0.517 0.091 0.803
O 2i 0.762 0.796 0.765
O 2i 0.663 0.653 0.593
O 2i 0.437 0.936 0.638
O 2i 0.958 0.498 0.721
O 2i 0.818 0.923 0.523
O 2i 0.854 0.210 0.362
O 2i 0.482 0.784 0.975
O 2i 0.386 0.651 0.787
Nb has 6 O at 1.78–2.20 Å; V has 4 or 5 O at 1.61–2.16 Å (uncounted ones from 2.20); Sn has 6 O at 2.01–2.06 Å.
Volume 10.87 Å³/atom. Energy 0.0 meV/atom.

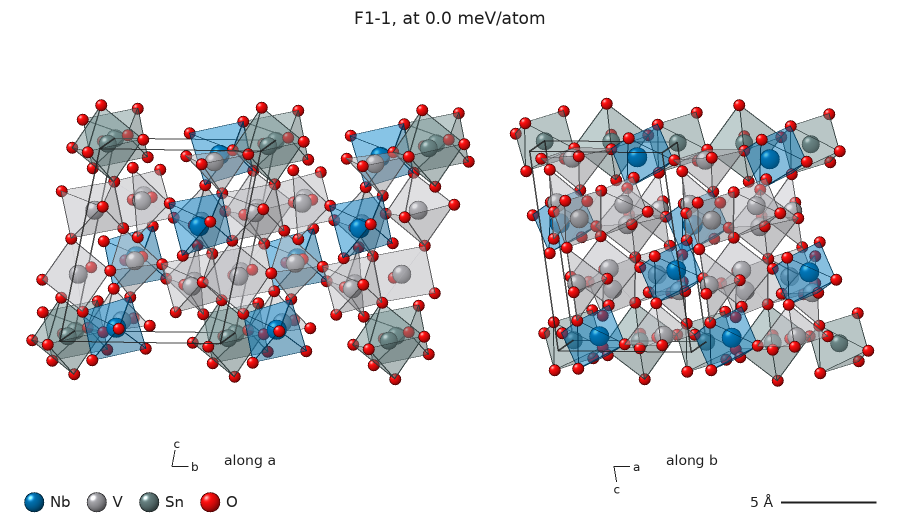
F1-1, at 0.0 meV/atom, seen along a (left) and along b (right), with its conventional cell outlined. Polyhedra are drawn round Nb, V and Sn.

The special quasirandom structure of F1, relaxed:
P1; a 7.211, b 8.812, c 10.786, α 75.6, β 78.6, γ 80.2
Nb 0.421 0.303 0.733
Nb 0.193 0.007 0.663
Nb 0.268 0.700 0.943
Nb 0.564 0.306 0.397
V 0.032 0.022 0.996
V 0.532 0.987 0.997
V 0.612 0.705 0.269
V 0.758 0.679 0.934
V 0.222 0.308 0.063
V 0.689 0.999 0.677
V 0.442 0.689 0.600
V 0.911 0.330 0.717
V 0.330 0.987 0.328
V 0.943 0.716 0.603
V 0.105 0.697 0.263
V 0.722 0.281 0.053
Sn 0.071 0.298 0.383
Sn 0.825 0.998 0.332
O 0.994 0.351 0.074
O 0.917 0.212 0.897
O 0.228 0.080 0.027
O 0.278 0.344 0.880
O 0.846 0.089 0.135
O 0.092 0.797 0.097
O 0.990 0.650 0.936
O 0.764 0.930 0.974
O 0.295 0.490 0.056
O 0.372 0.505 0.610
O 0.146 0.918 0.855
O 0.191 0.211 0.691
O 0.804 0.784 0.302
O 0.704 0.657 0.131
O 0.659 0.351 0.753
O 0.574 0.204 0.575
O 0.885 0.065 0.695
O 0.931 0.350 0.553
O 0.508 0.074 0.813
O 0.752 0.782 0.768
O 0.670 0.647 0.595
O 0.440 0.914 0.636
O 0.962 0.507 0.720
O 0.026 0.520 0.278
O 0.816 0.907 0.528
O 0.849 0.213 0.356
O 0.475 0.786 0.975
O 0.372 0.654 0.790
O 0.311 0.359 0.410
O 0.240 0.203 0.231
O 0.543 0.086 0.358
O 0.623 0.344 0.186
O 0.173 0.074 0.479
O 0.431 0.791 0.430
O 0.336 0.654 0.261
O 0.114 0.915 0.306
O 0.631 0.511 0.374
O 0.702 0.498 0.947
O 0.488 0.911 0.191
O 0.536 0.203 0.024
O 0.128 0.790 0.640
O 0.039 0.659 0.469
Nb has 6 O at 1.79–2.18 Å; V has 5 or 6 O at 1.61–2.18 Å (uncounted ones from 2.19); Sn has 6 O at 1.98–2.10 Å.
Volume 10.76 Å³/atom. Energy +17.0 meV/atom.

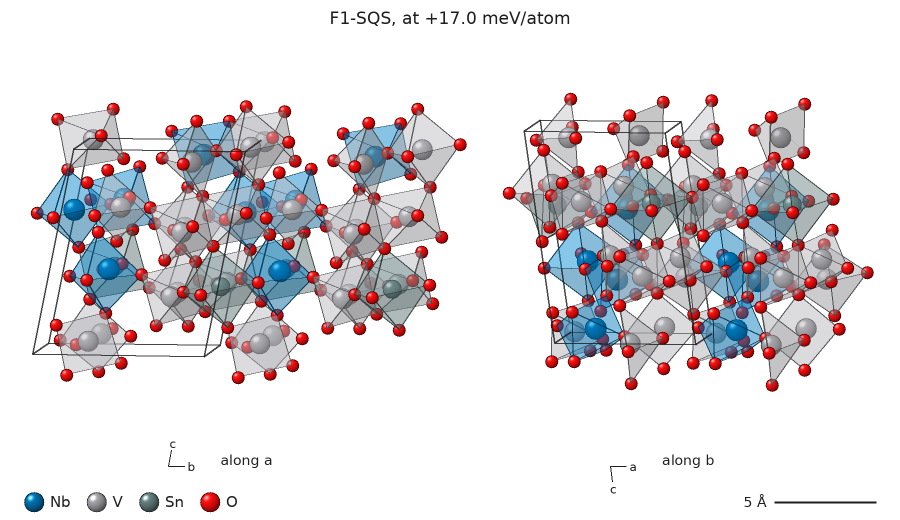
F1-SQS, at +17.0 meV/atom, seen along a (left) and along b (right), with its conventional cell outlined. Polyhedra are drawn round Nb, V and Sn.

## Framework F2

Framework F2 was taken from state S2236. In its cell of 60 atoms, V, Nb and Sn share sites, which gives 278460 arrangements. With the shared sites taken as alike it has space group P-1, and 2 symmetry operations map the cell on itself. 843 distinct ones were relaxed. A lattice cluster expansion proposed most of them, by importance sampling, but every energy is the potential's own. In 3 the atoms left the framework as they relaxed.

At 300 K, kT = 0.02585 eV. For F2, the 10 largest terms g exp(−ΔE/kT), with ΔE in eV for the cell of 60 atoms above its lowest ordering, and g the number of arrangements that an ordering stands for:
2 × exp(−0.0001/0.02585) = 1.995
1 × exp(−0.0000/0.02585) = 1
2 × exp(−0.1637/0.02585) = 0.003551
1 × exp(−0.1631/0.02585) = 0.001817
2 × exp(−0.2287/0.02585) = 0.0002875
2 × exp(−0.2720/0.02585) = 5.395e-05
2 × exp(−0.2731/0.02585) = 5.174e-05
1 × exp(−0.2627/0.02585) = 3.865e-05
2 × exp(−0.3113/0.02585) = 1.18e-05
1 × exp(−0.3109/0.02585) = 5.981e-06
The other 833 orderings add 1.24e-05.
Z = 3.001, so F = −kT ln Z = -0.0284 eV for the cell, or -0.47 meV/atom. The mean ΔE is 0.0004 eV, so S = ln Z + ⟨ΔE⟩/kT = 1.099 + 0.014 = 1.113 k for the cell, against ln 278460 = 12.537 k for a random arrangement.

At 900 K, kT = 0.07756 eV. For F2, the 10 largest terms g exp(−ΔE/kT), with ΔE in eV for the cell of 60 atoms above its lowest ordering, and g the number of arrangements that an ordering stands for:
2 × exp(−0.0001/0.07756) = 1.998
1 × exp(−0.0000/0.07756) = 1
2 × exp(−0.1637/0.07756) = 0.2422
1 × exp(−0.1631/0.07756) = 0.122
2 × exp(−0.2287/0.07756) = 0.1048
2 × exp(−0.2720/0.07756) = 0.05998
2 × exp(−0.2731/0.07756) = 0.05915
9.79 × exp(−0.4285/0.07756) = 0.03901
2 × exp(−0.3113/0.07756) = 0.03614
1 × exp(−0.2627/0.07756) = 0.03381
The other 833 orderings add 0.305.
Z = 4, so F = −kT ln Z = -0.1075 eV for the cell, or -1.79 meV/atom. The mean ΔE is 0.0719 eV, so S = ln Z + ⟨ΔE⟩/kT = 1.386 + 0.926 = 2.313 k for the cell, against ln 278460 = 12.537 k for a random arrangement.

The lowest ordering of F2:
P-1; a 9.430, b 9.806, c 10.474, α 71.5, β 86.4, γ 69.3
Nb 2i 0.053 0.955 0.161
Nb 2i 0.606 0.708 0.153
V 2i 0.652 0.257 0.558
V 2i 0.491 0.618 0.768
V 2i 0.003 0.575 0.251
V 2i 0.690 0.062 0.119
V 2i 0.819 0.935 0.443
V 2i 0.850 0.726 0.871
Sn 2i 0.704 0.623 0.475
O 2i 0.975 0.832 0.529
O 2i 0.522 0.649 0.590
O 2i 0.380 0.496 0.816
O 2i 0.886 0.521 0.607
O 2i 0.522 0.710 0.336
O 2i 0.272 0.899 0.512
O 2i 0.286 0.597 0.498
O 2i 0.279 0.180 0.247
O 2i 0.347 0.472 0.153
O 2i 0.863 0.978 0.262
O 2i 0.764 0.708 0.026
O 2i 0.703 0.830 0.459
O 2i 0.963 0.838 0.860
O 2i 0.210 0.857 0.283
O 2i 0.440 0.809 0.044
O 2i 0.860 0.046 0.011
O 2i 0.813 0.618 0.300
O 2i 0.599 0.213 0.200
O 2i 0.040 0.458 0.148
O 2i 0.627 0.919 0.157
O 2i 0.033 0.738 0.174
Nb has 6 O at 1.77–2.30 Å; V has 4 or 5 O at 1.59–2.07 Å, not counting any longer bonds; Sn has 6 O at 1.98–2.07 Å.
Volume 14.30 Å³/atom. Energy +16.6 meV/atom.

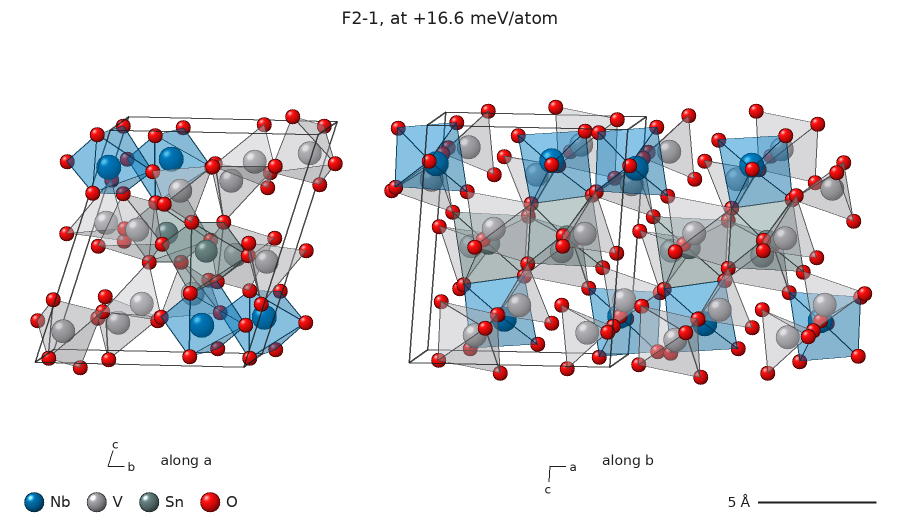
F2-1, at +16.6 meV/atom, seen along a (left) and along b (right), with its conventional cell outlined. Polyhedra are drawn round Nb, V and Sn.

The special quasirandom structure of F2, relaxed:
P1; a 9.297, b 9.704, c 10.505, α 70.5, β 89.2, γ 71.6
Nb 0.640 0.255 0.565
Nb 0.611 0.700 0.171
Nb 0.854 0.722 0.887
Nb 0.299 0.937 0.886
V 0.339 0.755 0.435
V 0.270 0.383 0.511
V 0.486 0.617 0.768
V 0.976 0.572 0.228
V 0.679 0.082 0.078
V 0.057 0.994 0.161
V 0.834 0.947 0.437
V 0.007 0.425 0.756
V 0.368 0.303 0.820
V 0.946 0.057 0.846
V 0.221 0.295 0.119
V 0.165 0.067 0.556
Sn 0.702 0.638 0.483
Sn 0.502 0.352 0.229
O 0.963 0.845 0.562
O 0.009 0.176 0.462
O 0.520 0.666 0.594
O 0.455 0.342 0.412
O 0.382 0.481 0.805
O 0.609 0.502 0.196
O 0.884 0.540 0.618
O 0.117 0.470 0.400
O 0.519 0.720 0.336
O 0.466 0.293 0.658
O 0.254 0.904 0.510
O 0.729 0.125 0.469
O 0.292 0.597 0.487
O 0.700 0.419 0.515
O 0.333 0.147 0.235
O 0.319 0.433 0.105
O 0.917 0.963 0.283
O 0.799 0.664 0.074
O 0.705 0.851 0.445
O 0.964 0.849 0.882
O 0.214 0.872 0.266
O 0.442 0.801 0.049
O 0.863 0.053 0.020
O 0.807 0.619 0.319
O 0.643 0.175 0.199
O 0.050 0.416 0.179
O 0.643 0.914 0.134
O 0.053 0.702 0.166
O 0.646 0.531 0.860
O 0.693 0.831 0.775
O 0.240 0.279 0.960
O 0.122 0.023 0.738
O 0.062 0.166 0.139
O 0.281 0.176 0.544
O 0.557 0.196 0.942
O 0.789 0.137 0.733
O 0.188 0.380 0.689
O 0.134 0.975 0.991
O 0.983 0.536 0.861
O 0.383 0.777 0.806
O 0.964 0.266 0.826
O 0.378 0.086 0.836
Nb has 4 to 6 O at 1.72–2.17 Å, not counting any longer bonds; V has 4 to 6 O at 1.60–2.19 Å, not counting any longer bonds; Sn has 4 or 6 O at 1.92–2.07 Å.
Volume 14.05 Å³/atom. Energy +73.6 meV/atom.

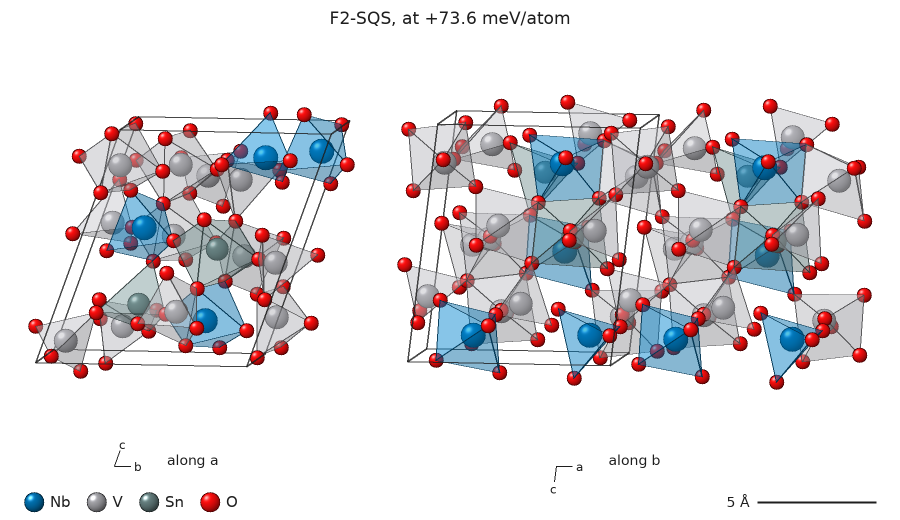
F2-SQS, at +73.6 meV/atom, seen along a (left) and along b (right), with its conventional cell outlined. Polyhedra are drawn round Nb, V and Sn.

## Framework F3

Framework F3 was taken from state S2296. In its cell of 60 atoms, V, Nb and Sn share sites, which gives 278460 arrangements. With the shared sites taken as alike it has space group Cc, and 3 symmetry operations map the cell on itself. 1531 distinct ones were relaxed. A lattice cluster expansion proposed most of them, by importance sampling, but every energy is the potential's own.

At 300 K, kT = 0.02585 eV. For F3, the 10 largest terms g exp(−ΔE/kT), with ΔE in eV for the cell of 60 atoms above its lowest ordering, and g the number of arrangements that an ordering stands for:
3 × exp(−0.0000/0.02585) = 3
3 × exp(−0.0043/0.02585) = 2.544
3 × exp(−0.0145/0.02585) = 1.711
3 × exp(−0.0258/0.02585) = 1.106
3 × exp(−0.0341/0.02585) = 0.8009
15.48 × exp(−0.0775/0.02585) = 0.7735
3 × exp(−0.0380/0.02585) = 0.6888
11.13 × exp(−0.0749/0.02585) = 0.6147
3 × exp(−0.0443/0.02585) = 0.5411
3 × exp(−0.0490/0.02585) = 0.4515
The other 1521 orderings add 6.642.
Z = 18.87, so F = −kT ln Z = -0.0759 eV for the cell, or -1.27 meV/atom. The mean ΔE is 0.0523 eV, so S = ln Z + ⟨ΔE⟩/kT = 2.938 + 2.024 = 4.962 k for the cell, against ln 278460 = 12.537 k for a random arrangement.

At 900 K, kT = 0.07756 eV. For F3, the 10 largest terms g exp(−ΔE/kT), with ΔE in eV for the cell of 60 atoms above its lowest ordering, and g the number of arrangements that an ordering stands for:
541.4 × exp(−0.2695/0.07756) = 16.76
311.8 × exp(−0.2344/0.07756) = 15.19
75.04 × exp(−0.1556/0.07756) = 10.09
226 × exp(−0.2524/0.07756) = 8.723
87.21 × exp(−0.1825/0.07756) = 8.289
360.1 × exp(−0.3136/0.07756) = 6.313
15.48 × exp(−0.0775/0.07756) = 5.701
96.32 × exp(−0.2334/0.07756) = 4.75
56.78 × exp(−0.1999/0.07756) = 4.316
11.13 × exp(−0.0749/0.07756) = 4.239
The other 1521 orderings add 309.5.
Z = 393.9, so F = −kT ln Z = -0.4635 eV for the cell, or -7.72 meV/atom. The mean ΔE is 0.2362 eV, so S = ln Z + ⟨ΔE⟩/kT = 5.976 + 3.045 = 9.021 k for the cell, against ln 278460 = 12.537 k for a random arrangement.

The lowest ordering of F3:
P1; a 8.685, b 9.411, c 9.565, α 79.6, β 66.2, γ 63.7
Nb 0.131 0.991 0.919
Nb 0.535 0.233 0.056
Nb 0.460 0.155 0.752
Nb 0.798 0.332 0.589
V 0.180 0.572 0.724
V 0.877 0.944 0.734
V 0.861 0.391 0.904
V 0.530 0.779 0.904
V 0.116 0.517 0.403
V 0.464 0.672 0.255
V 0.212 0.607 0.074
V 0.190 0.060 0.239
V 0.866 0.442 0.233
V 0.823 0.919 0.388
V 0.521 0.735 0.574
V 0.198 0.125 0.560
Sn 0.808 0.811 0.064
Sn 0.519 0.301 0.417
O 0.613 0.931 0.800
O 0.287 0.682 0.623
O 0.722 0.026 0.968
O 0.708 0.613 0.839
O 0.717 0.165 0.697
O 0.588 0.777 0.083
O 0.933 0.887 0.562
O 0.733 0.468 0.127
O 0.069 0.561 0.580
O 0.941 0.753 0.833
O 0.945 0.181 0.981
O 0.272 0.973 0.032
O 0.034 0.439 0.864
O 0.382 0.665 0.069
O 0.950 0.596 0.138
O 0.633 0.362 0.932
O 0.045 0.698 0.315
O 0.048 0.275 0.172
O 0.051 0.829 0.029
O 0.944 0.454 0.414
O 0.265 0.553 0.900
O 0.060 0.141 0.457
O 0.381 0.235 0.936
O 0.273 0.427 0.177
O 0.279 0.838 0.318
O 0.593 0.651 0.362
O 0.370 0.092 0.204
O 0.738 0.336 0.402
O 0.277 0.272 0.460
O 0.953 0.013 0.286
O 0.390 0.361 0.645
O 0.372 0.950 0.508
O 0.377 0.520 0.348
O 0.268 0.114 0.743
O 0.607 0.216 0.214
O 0.393 0.806 0.793
O 0.730 0.900 0.273
O 0.619 0.081 0.511
O 0.612 0.521 0.649
O 0.956 0.301 0.693
O 0.700 0.770 0.537
O 0.053 0.991 0.732
Nb has 6 O at 1.78–2.28 Å; V has 4 to 6 O at 1.62–2.17 Å (uncounted ones from 2.19); Sn has 6 O at 1.95–2.11 Å.
Volume 10.69 Å³/atom. Energy +13.6 meV/atom.

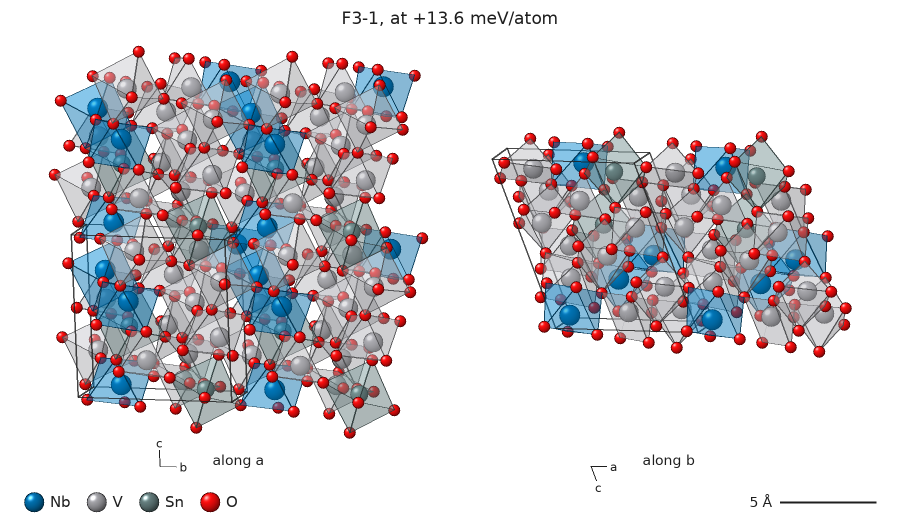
F3-1, at +13.6 meV/atom, seen along a (left) and along b (right), with its conventional cell outlined. Polyhedra are drawn round Nb, V and Sn.

The special quasirandom structure of F3, relaxed:
P1; a 8.680, b 9.401, c 9.565, α 79.4, β 65.9, γ 63.6
Nb 0.788 0.833 0.074
Nb 0.119 0.996 0.915
Nb 0.194 0.054 0.239
Nb 0.206 0.122 0.566
V 0.866 0.949 0.734
V 0.850 0.395 0.909
V 0.531 0.783 0.901
V 0.116 0.501 0.406
V 0.473 0.655 0.257
V 0.506 0.239 0.053
V 0.215 0.610 0.083
V 0.862 0.452 0.231
V 0.801 0.330 0.586
V 0.835 0.897 0.398
V 0.542 0.287 0.404
V 0.514 0.728 0.570
Sn 0.178 0.570 0.731
Sn 0.479 0.158 0.731
O 0.617 0.936 0.803
O 0.310 0.697 0.609
O 0.716 0.037 0.979
O 0.705 0.612 0.840
O 0.724 0.176 0.686
O 0.596 0.780 0.081
O 0.930 0.880 0.565
O 0.724 0.474 0.126
O 0.055 0.565 0.579
O 0.945 0.754 0.847
O 0.935 0.185 0.989
O 0.274 0.977 0.033
O 0.031 0.434 0.866
O 0.390 0.662 0.072
O 0.948 0.593 0.131
O 0.620 0.349 0.956
O 0.057 0.684 0.304
O 0.042 0.277 0.173
O 0.052 0.831 0.034
O 0.940 0.448 0.413
O 0.273 0.553 0.908
O 0.051 0.143 0.453
O 0.397 0.238 0.943
O 0.282 0.422 0.179
O 0.289 0.830 0.316
O 0.614 0.637 0.353
O 0.381 0.101 0.207
O 0.720 0.333 0.402
O 0.280 0.286 0.453
O 0.954 0.003 0.293
O 0.388 0.368 0.634
O 0.393 0.939 0.495
O 0.388 0.513 0.355
O 0.260 0.121 0.752
O 0.602 0.229 0.231
O 0.397 0.809 0.796
O 0.727 0.893 0.262
O 0.605 0.094 0.501
O 0.626 0.499 0.645
O 0.931 0.312 0.695
O 0.704 0.764 0.533
O 0.061 0.998 0.737
Nb has 6 O at 1.76–2.24 Å; V has 5 or 6 O at 1.63–2.16 Å (uncounted ones from 2.19); Sn has 6 O at 1.93–2.14 Å.
Volume 10.64 Å³/atom. Energy +33.8 meV/atom.

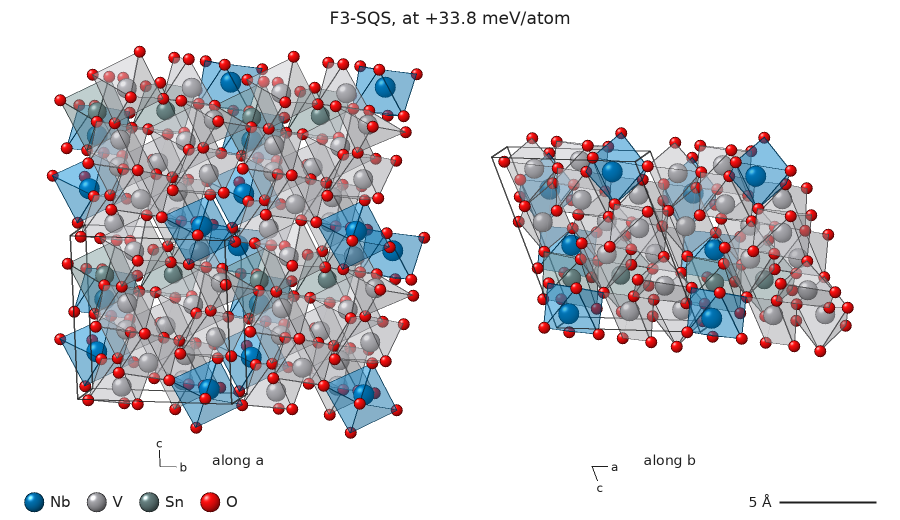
F3-SQS, at +33.8 meV/atom, seen along a (left) and along b (right), with its conventional cell outlined. Polyhedra are drawn round Nb, V and Sn.

## Competing phases

152 phases of these elements were relaxed in the same potential. They are known or predicted structures, some with an element swapped. The lowest mixture of them with the composition Nb2V6SnO21, by shares of the atoms, with formation energies in eV per atom:
0.6667 of V3O7 (C2/c), -2.3458
0.2333 of Nb2O5 (C2/c), -2.8143
0.1000 of SnO2 (P42/mnm), -1.9610
The mixture's formation energy is -2.4166 and that of the lowest state of Nb2V6SnO21 is -2.3840 eV per atom, so the crystal lies 32.6 meV/atom above the mixture at 0 K, without zero-point energy. At 0 K in this potential, Nb2V6SnO21 is unstable against decomposition into V3O7, Nb2O5 and SnO2. A competing phase that the list lacks would raise that height.

Other phases, with the space group that each started in, its formation energy in eV per atom and its height in meV per atom above that mixture's plane, which isn't unique, as the mixture has fewer phases than elements:
V6O13 (P21/c) -2.398, 0
V4O9 (Pnma) -2.368, +3
V3O7 (I4/mmm) -2.340, +6
V6O13 (Fmmm) -2.389, +8
NbVO5 (P4/nmm) -2.547, +10
SnO2 (Pbcn) -1.950, +11
V2O5 (Pmmn) -2.286, +13
VO2 (P21/c) -2.441, +14
Nb2O5 (C2/m) -2.799, +15
VO2 (P42/mnm) -2.439, +16
Nb2O5 (C2/m) -2.797, +18
V3O7 (Pmmn) -2.328, +18
Nb2O5 (P2) -2.794, +20
V2O5 (P21/m) -2.279, +20
NbVO5 (P21/c) -2.531, +25
NbVO5 (Pnma) -2.530, +26
V9O17 (P-1) -2.469, +28
V8O15 (P-1) -2.473, +30
V9O17 (P-1) -2.467, +30
NbVO4 (I41md) -2.724, +32
V7O13 (P-1) -2.475, +34
V6O11 (P-1) -2.483, +36
NbVO4 (C2/m) -2.719, +36
V6O11 (P-1) -2.482, +38
V5O9 (P-1) -2.494, +39
V5O9 (P-1) -2.494, +40
VSnO4 (Cmmm) -2.168, +40
NbVO4 (Pbcn) -2.711, +45
NbV3O8 (Cm) -2.558, +47
V3SnO8 (P2) -2.283, +49
V4O7 (P-1) -2.504, +51
V2O5 (Pnma) -2.242, +57
NbVO4 (Cmm2) -2.696, +60
Nb12O29 (Cmcm) -2.788, +62
Nb12O29 (C2/m) -2.787, +62
V5O12 (P1) -2.262, +65
V2SnO7 (Pa-3) -2.130, +68
V3O5 (C2/c) -2.520, +72
V3O5 (P21/c) -2.520, +72
V3SnO8 (Cm) -2.251, +81
V4SnO12 (C2) -2.158, +81
V5O12 (P21/c) -2.242, +85
V5O12 (C2) -2.238, +88
NbV2O7 (Pa-3) -2.433, +93
V6O11 (Cmcm) -2.424, +95
V5O12 (C2) -2.209, +118
Nb3O7 (I4/mmm) -2.752, +135
Nb2SnO6 (C2/c) -2.550, +141
Nb2VO6 (P42/mnm) -2.715, +142
Nb5O12 (P1) -2.711, +146
V2O3 (C2/c) -2.523, +151
V2O3 (Ia-3) -2.516, +158
Nb2SnO6 (R3) -2.517, +174
Nb2SnO6 (R3m) -2.516, +176
V5O8 (C2/m) -2.443, +181
VO3 (C2/m) -1.978, +204
V2O3 (C2/m) -2.439, +235
Nb6O13 (C2/m) -2.689, +279
NbO2 (I41/a) -2.730, +326
NbO2 (P21/c) -2.730, +327
VSnO3 (P4mm) -2.049, +328
NbO2 (I41/a) -2.728, +328
NbO2 (P21/c) -2.688, +369
Sn2O3 (R-3) -1.689, +392
V3O4 (Fd-3m) -2.373, +394
V3O4 (Pbcm) -2.364, +404
Sn3O4 (P42/mbc) -1.638, +494
Sn3O4 (Pbam) -1.638, +494
Nb7O13 (P1) -2.618, +523
Nb7O13 (P-1) -2.609, +532
Nb6O11 (P-1) -2.592, +565
Nb5O9 (P1) -2.587, +590
Sn5O6 (P21/c) -1.571, +608
Nb5O9 (P-1) -2.568, +609
Nb4O7 (P-1) -2.561, +650
SnO (P4/nmm) -1.431, +830
SnO (Cmce) -1.431, +830
SnO (Pca21) -1.421, +840
VO (Pm-3m) -2.126, +876
Nb2O3 (R-3) -2.508, +888
Nb2O3 (C2/c) -2.489, +907
Nb4O5 (P42/nmc) -2.362, +1260
Nb4O5 (Cmmm) -2.356, +1266
O2 (C2/m) 0.000, +1361
O2 (P41212) 0.003, +1364
NbO (Pm-3m) -2.203, +1702
Sn (Fd-3m) 0.000, +3161
Sn (I41/amd) 0.037, +3197
Sn (Pm-3n) 0.063, +3223
Sn (I4/mmm) 0.085, +3246
VSn2 (Fddd) -0.147, +3508
VSn2 (I4/mcm) -0.127, +3528
V8O (P42/mnm) -0.535, +3743
VSn (P6/mmm) -0.145, +3757
VSn (I4/mmm) -0.081, +3821
NbSn3 (Cmcm) -0.120, +3863
NbV6Sn6 (P6/mmm) -0.205, +3893
V2Sn (I4/mmm) -0.169, +3980
NbSn2 (Fddd) -0.215, +4042
NbSn2 (P6422) -0.205, +4051
NbSn2 (P6222) -0.205, +4051
V3Sn (Pm-3n) -0.180, +4092
V3Sn (P63/mmc) -0.111, +4161
Nb2Sn3 (Cmce) -0.204, +4271
V5Sn (Cmmm) -0.093, +4303
V7Sn (Pmma) -0.089, +4368
V7Sn (I4/mmm) -0.081, +4377
V8Sn (I4/mmm) -0.061, +4418
Nb4V2Sn5 (Ibam) -0.162, +4463
NbSn (P213) -0.218, +4586
V (Im-3m) 0.000, +4643
Nb6Sn5 (Immm) -0.262, +4692
Nb4Sn3 (I4/mmm) -0.222, +4817
V (Fm-3m) 0.234, +4878
Nb10Sn7 (P-31m) -0.205, +4889
V (P63/mmc) 0.262, +4906
NbV5 (P-3m1) 0.031, +4975
Nb5Sn3 (I4/mcm) -0.182, +5032
Nb6O (C2/m) -0.623, +5098
Nb2Sn (I4/mmm) -0.248, +5104
NbV2 (P63/mmc) -0.045, +5199
NbV2 (Fd-3m) -0.043, +5202
Nb3Sn (Pm-3n) -0.264, +5361
Nb12VSn3 (Pmmm) -0.207, +5512
Nb5Sn (Cmmm) -0.148, +5752
Nb2V (I4/mmm) 0.044, +5890
Nb5V2 (I4/mmm) 0.038, +5970
Nb8Sn (I4/mmm) -0.069, +6013
Nb3V (Cmcm) 0.041, +6038
Nb13V3 (Amm2) 0.034, +6143
Nb5V (C2/m) 0.030, +6176
Nb7V (I4/mmm) 0.024, +6246
Nb8V (I4/mmm) 0.020, +6266
Nb (Im-3m) 0.000, +6447
Nb (R-3m) 0.000, +6448
Nb (P-1) 0.166, +6614
Nb (Fm-3m) 0.314, +6761

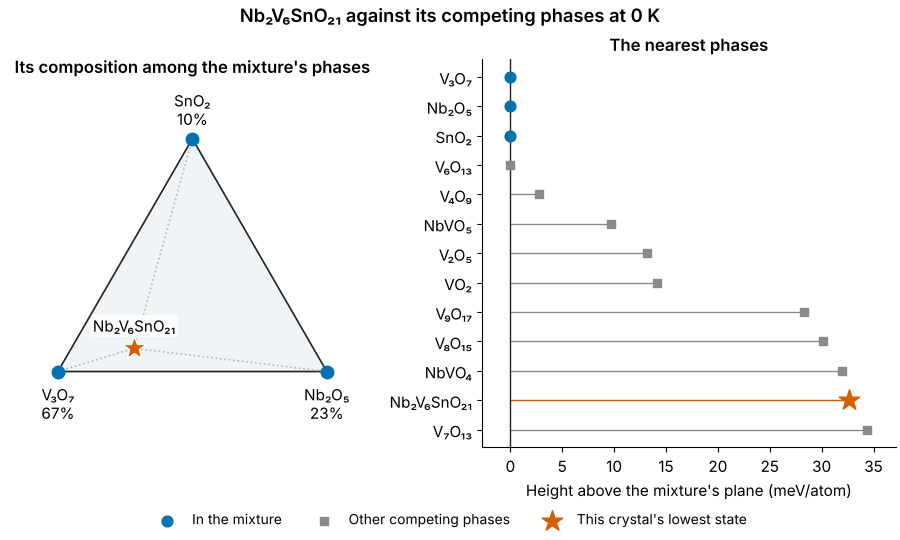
At 0 K the lowest state of Nb2V6SnO21 lies 32.6 meV/atom above the lowest mixture of the competing phases that were tried, which by shares of the atoms is 67% V3O7, 23% Nb2O5 and 10% SnO2. On the right, the lowest form of each nearby phase is set against a plane through the mixture's energies. With fewer phases than elements that plane isn't unique, so the other phases' heights depend on its choice.

## The polymorphs against temperature

A polymorph is one ordered structure, or one framework with all its orderings, and states of nearly the same structure count as one. Its free energy is its static energy, with the free energy of its own orderings if it has any, plus harmonic vibrations, which for a framework are interpolated between those of up to three orderings. The symmetry copies of a framework's lowest ordering don't count as entropy in it. Polymorphs don't mix: at each temperature the crystal takes the one of lowest free energy. The harmonic estimate flatters floppy frameworks, above all when hot, and knows nothing of melting. Orderings are worked out for only a few frameworks at most, so any other polymorph has no entropy of mixing, and its free energy is an upper bound.

The polymorphs in order of free energy at 300 K, with the space group (at a tolerance of its own, so it can differ from the other tables') and the volume in Å³/atom of the lowest state, and the energy in meV per atom above the products: static, and then the free energy at 100, 300, 600 and 900 K:
F1, P-1, 10.87: +32.6; +33.1, +34.8, +40.0, +44.4 (orderings of one framework)
F2, P-1, 14.30: +49.2; +46.2, +41.9, +38.5, +35.0 (orderings of one framework; soft modes, so its free energy is rough)
F3, P1, 10.69: +46.2; +46.3, +46.8, +50.1, +52.8 (orderings of one framework)
S2389, P1, 13.61: +57.2; +52.7, +47.9, +43.4, +39.1 (soft modes, so its free energy is rough)
S2319, P1, 10.84: +54.5; +53.4, +54.7, +60.7, +66.8 (vibrations borrowed from the most alike state)
S2300, P1, 10.82: +53.8; +53.2, +54.9, +61.5, +68.3 (vibrations borrowed from the most alike state)
S2368, P1, 10.84: +56.3; +55.7, +57.4, +64.0, +70.8 (vibrations borrowed from the most alike state)
S2388, P1, 10.82: +57.2; +56.8, +58.5, +65.3, +72.2 (vibrations borrowed from the most alike state)
S2475, P1, 11.00: +60.3; +59.2, +60.8, +67.2, +72.9 (vibrations borrowed from the most alike state)
S2466, P1, 10.96: +60.1; +59.8, +61.6, +68.5, +75.6 (vibrations borrowed from the most alike state)
S2585, P-1, 12.64: +70.8; +68.0, +63.7, +60.5, +57.6 (vibrations borrowed from the most alike state; soft modes, so its free energy is rough)
S2604, P1, 13.71: +78.4; +72.9, +67.7, +62.6, +57.5 (vibrations borrowed from the most alike state; soft modes, so its free energy is rough)
S2610, P1, 12.37: +82.3; +76.8, +71.7, +66.6, +61.5 (vibrations borrowed from the most alike state; soft modes, so its free energy is rough)
S2613, P1, 16.77: +83.7; +78.2, +73.0, +67.9, +62.8 (vibrations borrowed from the most alike state; soft modes, so its free energy is rough)
S2614, P-1, 16.42: +84.0; +78.5, +73.3, +68.2, +63.1 (vibrations borrowed from the most alike state; soft modes, so its free energy is rough)
S2616, P-1, 13.98: +85.0; +79.5, +74.4, +69.3, +64.2 (vibrations borrowed from the most alike state; soft modes, so its free energy is rough)
S2619, C2, 13.93: +85.2; +79.7, +74.6, +69.5, +64.4 (vibrations borrowed from the most alike state; soft modes, so its free energy is rough)
S2627, P1, 17.42: +87.4; +82.0, +76.8, +71.7, +66.6 (vibrations borrowed from the most alike state; soft modes, so its free energy is rough)

Would Nb2V6SnO21 split into other compounds? At each temperature in K, its lowest polymorph, that polymorph's free energy in meV per atom above the products', so that it splits where this is positive, and the reaction:
0 (static): S1, +32.6; Nb2V6SnO21 → 2 V3O7 + Nb2O5 + SnO2
100: F1, +33.1; Nb2V6SnO21 → 2 V3O7 + Nb2O5 + SnO2
200: F1, +34.0; Nb2V6SnO21 → 2 V3O7 + Nb2O5 + SnO2
300: F1, +34.8; Nb2V6SnO21 → 2 V3O7 + Nb2O5 + SnO2
450: F1, +37.5; Nb2V6SnO21 → SnO2 + V4O9 + 2 NbVO5
600: F2, +38.5; Nb2V6SnO21 → SnO2 + V4O9 + 2 NbVO5
750: F2, +36.8; Nb2V6SnO21 → SnO2 + V4O9 + 2 NbVO5
900: F2, +35.0; Nb2V6SnO21 → SnO2 + V4O9 + 2 NbVO5

In this potential, at 100, 200 and 300 K Nb2V6SnO21 is unstable, and would split into Nb2O5, SnO2 and V3O7; at 450, 600, 750 and 900 K it is unstable, and would split into NbVO5, SnO2 and V4O9. The products are the lowest mixture of the competing phases at each temperature, as ordered harmonic solids or ideal gases at 1 bar. There are no liquids, so a temperature at which a gas appears is rough. They form no solid solutions, which flatters a hot crystal. Nothing here says how fast it would split.

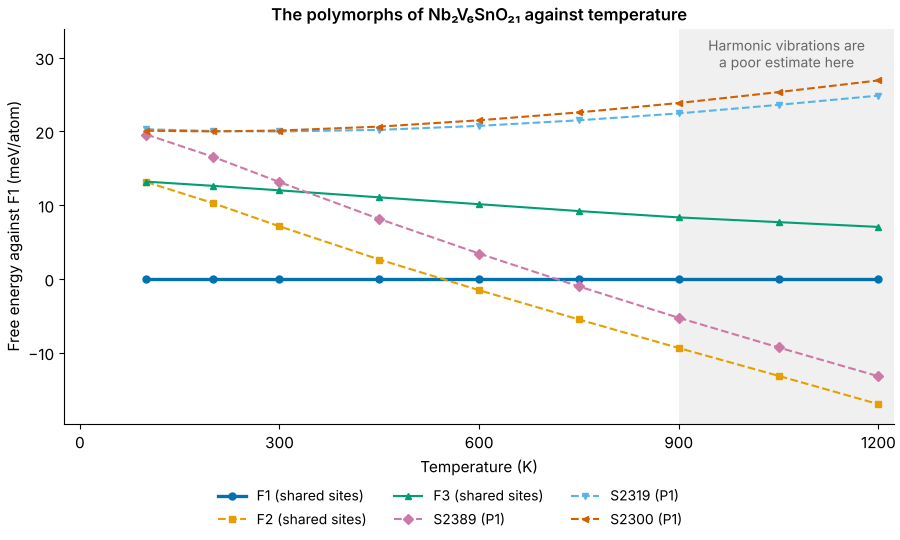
The free energies of the 6 polymorphs that come nearest to the lowest at some temperature up to 900 K, each with harmonic vibrations and any orderings of its own. The lowest is F1 from 100 to 450 K and F2 from 600 to 900 K. The next is F2 at 300 K, 7.1 meV/atom higher, and S2389 at 900 K, 4.1 meV/atom higher. Dashed lines are rough: F2 and S2389 owe much to soft modes, where the harmonic estimate is poor, and S2319 and S2300 have a like state's vibrations.

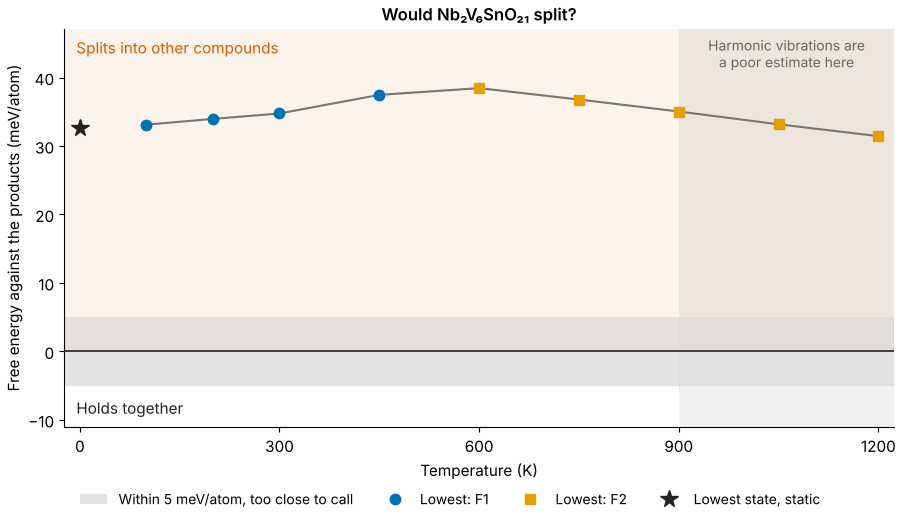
The free energy of the lowest polymorph against the lowest products at each temperature, in the learned potential with harmonic vibrations on both sides. It lies at +34.8 meV/atom at 300 K and +35.0 at 900 K. F2 owes much to soft modes, where the harmonic estimate is poor. The products are Nb2O5, SnO2 and V3O7 at 300 K, and NbVO5, SnO2 and V4O9 at 900 K. They form no solid solutions, and nothing is allowed to melt.
